# Thermal conductivity of the lattice: NaInAgHgO2, polymorph F1

The DFT runs are in VASP (r²SCAN+rVV10).

The nominal charges in NaInAgHgO2 are Na +1, In +1, Ag +1, Hg +1 and O -2.

The phonons here are calculated in the learned interatomic potential that was used for the structure search.

Phonons carry heat in two ways. Each mode travels as a particle until it is scattered, which gives κ = Σ c·v·v·τ/V from its heat capacity c, group velocity v and lifetime τ. Where branches lie closer together than their widths, heat also passes between them like a wave. That second part, the coherence, comes from the terms of the Green–Kubo formula that join two different branches at one wave vector, each weighted by a Lorentzian of their difference in frequency with the sum of their widths. It is negligible in simple crystals, but its share grows with temperature, and it can dominate in large or soft cells. Both need the modes' widths, and so the cubic part of the energy.

Polymorph F1 is an ensemble of orderings. The values are for ordering F1-1 (Cm, 36 atoms) and ordering F1-37 (Cm, 36 atoms), which stand for 70% and 28% of its weight at 300 K, each for itself and for any uncalculated orderings that are assigned to it. Its values are their averages with those weights, scaled to add up to one, at every temperature, and a spread is their weighted standard deviation. Each is a periodic ordering, so disorder within a crystal isn't included.

## Ordering F1-1

The structure (36 atoms in the primitive cell) is at rest in the potential, and its harmonic constants come from a supercell of 2628 atoms.

### How anharmonic it is

Six supercells were drawn at each temperature from the harmonic phonons' own distribution of displacements, with zero-point motion and without modes under 0.3 THz. The measure is the rms of the force that the harmonic constants miss, over the rms of the whole force. The test's supercell is smaller than the phonons', and has harmonic constants of its own. Perturbation theory is taken here to be rough where that passes 0.4.

| T (K) | All atoms | O | Na | Ag | In | Hg |
| --- | --- | --- | --- | --- | --- | --- |
| 100 | 0.191 | 0.169 | 0.209 | 0.261 | 0.201 | 0.273 |
| 300 | 0.280 | 0.220 | 0.257 | 0.427 | 0.219 | 0.507 |
| 600 | 0.429 | 0.314 | 0.374 | 0.670 | 0.309 | 0.595 |

### Third-order force constants

Each atom of the primitive cell was moved by ±0.03 Å along each axis, together with each atom within 5.22 Å of it, in a supercell of 252 atoms. That took 52,704 supercells. From the force F on a third atom, Φ = −[F(+,+) − F(+,−) − F(−,+) + F(−,−)]/(4h²), where h is the step. The constants were kept for the 29,370 ordered sets of three atoms, the first in the primitive cell, that all lie within that range of one another. They should not depend on the order of the three, and averaging over the orders changed them by 0.61%. They should also sum to zero over any one atom, since moving the whole crystal costs nothing. The cut-off breaks that rule slightly, and restoring it changed them by 1.01%.

### Widths

A mode decays into two others, or merges with one, at a rate given by the golden rule, and its width is that rate over 2π. The sum runs over a mesh of 156 wave vectors, of which 56 are distinct, with tetrahedra for the conservation of energy. Natural isotopes add a width that doesn't depend on temperature. Widths here are full widths in THz, and a lifetime is τ = 1/(2π × width). These are the optical modes at Γ. The rule fails for a mode that is wider than its frequency, and overstates the isotopes' width in a flat branch. No separate long-range electric term is added to the phonons, so the splitting of longitudinal from transverse optical modes is missing at Γ and rough near it.

| Mode | THz | Width at 100 K | 300 K | 600 K | From isotopes | Lifetime at 300 K (ps) |
| --- | --- | --- | --- | --- | --- | --- |
| 4 | 0.41 | 0.0042 | 0.0135 | 0.0272 | 0.0000 | 11.8 |
| 5 | 0.67 | 0.0094 | 0.0309 | 0.0626 | 0.0000 | 5.15 |
| 6 | 0.70 | 0.0219 | 0.0708 | 0.1427 | 0.0000 | 2.25 |
| 7 | 0.80 | 0.0298 | 0.0934 | 0.1878 | 0.0000 | 1.70 |
| 8 | 0.91 | 0.0201 | 0.0652 | 0.1316 | 0.0000 | 2.44 |
| 9 | 0.95 | 0.0440 | 0.1395 | 0.2804 | 0.0001 | 1.14 |
| 10 | 1.05 | 0.0672 | 0.2117 | 0.4254 | 0.0001 | 0.752 |
| 11 | 1.09 | 0.0256 | 0.0820 | 0.1653 | 0.0001 | 1.94 |
| 12 | 1.21 | 0.0324 | 0.1045 | 0.2105 | 0.0001 | 1.52 |
| 13 | 1.26 | 0.0311 | 0.0982 | 0.1974 | 0.0001 | 1.62 |
| 14 | 1.29 | 0.0316 | 0.1030 | 0.2081 | 0.0001 | 1.54 |
| 15 | 1.36 | 0.0120 | 0.0464 | 0.0964 | 0.0000 | 3.43 |
| 16 | 1.38 | 0.0250 | 0.0809 | 0.1634 | 0.0000 | 1.97 |
| 17 | 1.46 | 0.0259 | 0.0893 | 0.1822 | 0.0001 | 1.78 |
| 18 | 1.50 | 0.0269 | 0.0861 | 0.1736 | 0.0001 | 1.85 |
| 19 | 1.64 | 0.0460 | 0.1445 | 0.2906 | 0.0002 | 1.10 |
| 20 | 1.65 | 0.0612 | 0.1964 | 0.3955 | 0.0002 | 0.809 |
| 21 | 1.72 | 0.0405 | 0.1276 | 0.2565 | 0.0001 | 1.25 |
| 22 | 1.74 | 0.0705 | 0.2250 | 0.4528 | 0.0001 | 0.707 |
| 23 | 1.94 | 0.0987 | 0.3062 | 0.6147 | 0.0001 | 0.520 |
| 24 | 1.99 | 0.0736 | 0.2269 | 0.4554 | 0.0001 | 0.701 |
| 25 | 2.10 | 0.0905 | 0.2846 | 0.5719 | 0.0003 | 0.559 |
| 26 | 2.15 | 0.0754 | 0.2346 | 0.4715 | 0.0005 | 0.677 |
| 27 | 2.24 | 0.0587 | 0.1852 | 0.3728 | 0.0004 | 0.857 |
| 28 | 2.35 | 0.1151 | 0.3545 | 0.7109 | 0.0004 | 0.448 |
| 29 | 2.46 | 0.1065 | 0.3211 | 0.6430 | 0.0002 | 0.495 |
| 30 | 2.70 | 0.0569 | 0.1769 | 0.3573 | 0.0001 | 0.899 |
| 31 | 2.72 | 0.0826 | 0.2597 | 0.5220 | 0.0007 | 0.611 |
| 32 | 2.82 | 0.1255 | 0.3712 | 0.7418 | 0.0002 | 0.429 |
| 33 | 2.83 | 0.2223 | 0.6730 | 1.3474 | 0.0006 | 0.236 |
| 34 | 2.94 | 0.0949 | 0.2872 | 0.5760 | 0.0004 | 0.553 |
| 35 | 2.97 | 0.0382 | 0.1283 | 0.2637 | 0.0002 | 1.24 |
| 36 | 3.05 | 0.0885 | 0.2624 | 0.5249 | 0.0005 | 0.605 |
| 37 | 3.10 | 0.0431 | 0.1477 | 0.3042 | 0.0002 | 1.08 |
| 38 | 3.16 | 0.0321 | 0.1057 | 0.2167 | 0.0002 | 1.50 |
| 39 | 3.36 | 0.0829 | 0.2492 | 0.5012 | 0.0010 | 0.636 |
| 40 | 3.42 | 0.0773 | 0.2346 | 0.4734 | 0.0004 | 0.677 |
| 41 | 3.54 | 0.0055 | 0.0305 | 0.0679 | 0.0000 | 5.21 |
| 42 | 3.59 | 0.0067 | 0.0387 | 0.0866 | 0.0000 | 4.11 |
| 43 | 3.62 | 0.1354 | 0.3908 | 0.7791 | 0.0008 | 0.406 |
| 44 | 3.72 | 0.0089 | 0.0432 | 0.0949 | 0.0000 | 3.68 |
| 45 | 3.74 | 0.1394 | 0.4120 | 0.8265 | 0.0008 | 0.386 |
| 46 | 3.79 | 0.0047 | 0.0313 | 0.0716 | 0.0000 | 5.08 |
| 47 | 3.85 | 0.1906 | 0.5452 | 1.0856 | 0.0031 | 0.290 |
| 48 | 4.14 | 0.2080 | 0.5922 | 1.1789 | 0.0019 | 0.268 |
| 49 | 4.21 | 0.0474 | 0.1987 | 0.4218 | 0.0000 | 0.801 |
| 50 | 4.33 | 0.1416 | 0.4114 | 0.8243 | 0.0010 | 0.386 |
| 51 | 4.41 | 0.0304 | 0.1419 | 0.3043 | 0.0000 | 1.12 |
| 52 | 4.48 | 0.0253 | 0.1269 | 0.2748 | 0.0000 | 1.25 |
| 53 | 4.71 | 0.0617 | 0.2382 | 0.4976 | 0.0000 | 0.668 |
| 54 | 4.75 | 0.0189 | 0.1320 | 0.3062 | 0.0000 | 1.21 |
| 55 | 4.82 | 0.0182 | 0.1167 | 0.2669 | 0.0000 | 1.36 |
| 56 | 4.92 | 0.0875 | 0.2589 | 0.5195 | 0.0011 | 0.612 |
| 57 | 4.93 | 0.0231 | 0.1211 | 0.2636 | 0.0000 | 1.31 |
| 58 | 5.12 | 0.0197 | 0.1165 | 0.2579 | 0.0000 | 1.37 |
| 59 | 5.54 | 0.0317 | 0.1299 | 0.2734 | 0.0001 | 1.22 |
| 60 | 5.75 | 0.0656 | 0.2269 | 0.4657 | 0.0001 | 0.701 |
| 61 | 5.91 | 0.0398 | 0.1510 | 0.3147 | 0.0001 | 1.05 |
| 62 | 6.23 | 0.0642 | 0.2235 | 0.4596 | 0.0000 | 0.712 |
| 63 | 6.46 | 0.0242 | 0.0926 | 0.1932 | 0.0001 | 1.72 |
| 64 | 6.60 | 0.0502 | 0.1653 | 0.3375 | 0.0001 | 0.963 |
| 65 | 6.80 | 0.0354 | 0.1344 | 0.2799 | 0.0000 | 1.18 |
| 66 | 7.05 | 0.0342 | 0.1346 | 0.2820 | 0.0000 | 1.18 |
| 67 | 7.25 | 0.0559 | 0.1848 | 0.3795 | 0.0000 | 0.861 |
| 68 | 7.39 | 0.0537 | 0.1835 | 0.3800 | 0.0000 | 0.867 |
| 69 | 7.66 | 0.0624 | 0.2075 | 0.4280 | 0.0001 | 0.767 |
| 70 | 7.84 | 0.0653 | 0.2196 | 0.4521 | 0.0001 | 0.724 |
| 71 | 7.91 | 0.0482 | 0.1723 | 0.3595 | 0.0001 | 0.923 |
| 72 | 8.26 | 0.0533 | 0.1639 | 0.3343 | 0.0000 | 0.971 |
| 73 | 9.60 | 0.1308 | 0.5071 | 1.0623 | 0.0010 | 0.313 |
| 74 | 9.77 | 0.1031 | 0.3677 | 0.7616 | 0.0026 | 0.430 |
| 75 | 9.95 | 0.1107 | 0.3799 | 0.7848 | 0.0017 | 0.417 |
| 76 | 10.05 | 0.1318 | 0.4157 | 0.8502 | 0.0016 | 0.381 |
| 77 | 10.06 | 0.1056 | 0.3514 | 0.7230 | 0.0011 | 0.451 |
| 78 | 10.22 | 0.1345 | 0.4396 | 0.9029 | 0.0007 | 0.362 |
| 79 | 10.29 | 0.1099 | 0.3285 | 0.6667 | 0.0015 | 0.482 |
| 80 | 10.33 | 0.1161 | 0.3374 | 0.6821 | 0.0013 | 0.470 |
| 81 | 10.37 | 0.0971 | 0.3408 | 0.7073 | 0.0018 | 0.465 |
| 82 | 10.53 | 0.0818 | 0.2717 | 0.5595 | 0.0009 | 0.584 |
| 83 | 10.84 | 0.0945 | 0.2889 | 0.5894 | 0.0012 | 0.549 |
| 84 | 11.06 | 0.0998 | 0.3666 | 0.7663 | 0.0010 | 0.433 |
| 85 | 11.08 | 0.1036 | 0.2915 | 0.5871 | 0.0022 | 0.542 |
| 86 | 11.10 | 0.0807 | 0.3225 | 0.6812 | 0.0011 | 0.492 |
| 87 | 11.41 | 0.1196 | 0.3476 | 0.7035 | 0.0018 | 0.455 |
| 88 | 11.48 | 0.0823 | 0.2730 | 0.5619 | 0.0009 | 0.581 |
| 89 | 12.15 | 0.0868 | 0.2411 | 0.4826 | 0.0007 | 0.658 |
| 90 | 12.29 | 0.1005 | 0.2540 | 0.5006 | 0.0036 | 0.618 |
| 91 | 12.36 | 0.1059 | 0.3176 | 0.6428 | 0.0013 | 0.499 |
| 92 | 12.63 | 0.1736 | 0.4038 | 0.7852 | 0.0007 | 0.393 |
| 93 | 12.78 | 0.1374 | 0.3556 | 0.7037 | 0.0005 | 0.447 |
| 94 | 12.80 | 0.2229 | 0.5036 | 0.9750 | 0.0013 | 0.315 |
| 95 | 12.97 | 0.1125 | 0.3362 | 0.6809 | 0.0011 | 0.472 |
| 96 | 13.33 | 0.1527 | 0.4123 | 0.8205 | 0.0013 | 0.385 |
| 97 | 13.57 | 0.1847 | 0.4223 | 0.8173 | 0.0020 | 0.375 |
| 98 | 13.86 | 0.2040 | 0.4383 | 0.8372 | 0.0013 | 0.362 |
| 99 | 14.06 | 0.2180 | 0.4577 | 0.8705 | 0.0018 | 0.346 |
| 100 | 14.37 | 0.2288 | 0.4674 | 0.8845 | 0.0009 | 0.340 |
| 101 | 14.83 | 0.2903 | 0.5781 | 1.0885 | 0.0015 | 0.275 |
| 102 | 15.59 | 0.2502 | 0.4943 | 0.9275 | 0.0067 | 0.318 |
| 103 | 15.77 | 0.2791 | 0.5382 | 1.0051 | 0.0082 | 0.291 |
| 104 | 15.87 | 0.2168 | 0.4214 | 0.7876 | 0.0043 | 0.374 |
| 105 | 16.18 | 0.2336 | 0.4436 | 0.8253 | 0.0005 | 0.358 |
| 106 | 16.41 | 0.2644 | 0.5092 | 0.9493 | 0.0050 | 0.310 |
| 107 | 16.62 | 0.2799 | 0.5334 | 0.9921 | 0.0043 | 0.296 |
| 108 | 17.22 | 0.3350 | 0.6459 | 1.2020 | 0.0075 | 0.244 |

Over the whole mesh at 300 K, with the branches numbered by frequency and the means weighted by heat capacity:

| Branch | Mean THz | Heat capacity (kJ/(m³ K)) | Mean speed (km/s) | Mean width (THz) | Particle conductivity (mW/(m K)) |
| --- | --- | --- | --- | --- | --- |
| 1 | 0.58 | 24.8 | 0.435 | 0.1082 | 11.1 |
| 2 | 0.71 | 24.8 | 0.356 | 0.0912 | 11.9 |
| 3 | 0.80 | 24.8 | 0.370 | 0.0938 | 6.1 |
| 4 | 0.89 | 25.0 | 0.274 | 0.1082 | 2.0 |
| 5 | 0.96 | 25.0 | 0.366 | 0.1145 | 5.9 |
| 6 | 1.06 | 25.0 | 0.274 | 0.1159 | 2.8 |
| 7 | 1.13 | 24.9 | 0.244 | 0.1212 | 1.4 |
| 8 | 1.19 | 24.9 | 0.236 | 0.1425 | 1.1 |
| 9 | 1.27 | 24.9 | 0.242 | 0.1507 | 1.1 |
| 10 | 1.32 | 24.9 | 0.256 | 0.1761 | 1.1 |
| 11 | 1.39 | 24.9 | 0.251 | 0.1845 | 1.8 |
| 12 | 1.48 | 24.9 | 0.355 | 0.1741 | 7.3 |
| 13 | 1.55 | 24.9 | 0.260 | 0.1950 | 0.9 |
| 14 | 1.65 | 24.9 | 0.403 | 0.1903 | 13.8 |
| 15 | 1.71 | 24.9 | 0.405 | 0.2057 | 13.0 |
| 16 | 1.79 | 24.8 | 0.404 | 0.2113 | 8.1 |
| 17 | 1.88 | 24.8 | 0.368 | 0.2658 | 4.6 |
| 18 | 1.97 | 24.8 | 0.414 | 0.2425 | 3.0 |
| 19 | 2.03 | 24.8 | 0.461 | 0.2469 | 3.5 |
| 20 | 2.09 | 24.8 | 0.424 | 0.2413 | 1.9 |
| 21 | 2.18 | 24.8 | 0.496 | 0.2640 | 8.4 |
| 22 | 2.26 | 24.7 | 0.424 | 0.2990 | 1.6 |
| 23 | 2.34 | 24.7 | 0.473 | 0.3050 | 1.8 |
| 24 | 2.43 | 24.7 | 0.573 | 0.2849 | 5.4 |
| 25 | 2.53 | 24.7 | 0.607 | 0.2732 | 8.9 |
| 26 | 2.62 | 24.6 | 0.604 | 0.2815 | 4.6 |
| 27 | 2.70 | 24.6 | 0.569 | 0.2967 | 6.2 |
| 28 | 2.79 | 24.6 | 0.597 | 0.2964 | 9.7 |
| 29 | 2.86 | 24.6 | 0.711 | 0.2651 | 8.2 |
| 30 | 2.96 | 24.5 | 0.511 | 0.2475 | 5.9 |
| 31 | 3.03 | 24.5 | 0.560 | 0.2552 | 3.3 |
| 32 | 3.09 | 24.5 | 0.551 | 0.2645 | 3.5 |
| 33 | 3.15 | 24.5 | 0.572 | 0.2604 | 5.7 |
| 34 | 3.21 | 24.5 | 0.585 | 0.2694 | 22.1 |
| 35 | 3.29 | 24.4 | 0.530 | 0.2676 | 4.8 |
| 36 | 3.34 | 24.4 | 0.532 | 0.2402 | 8.2 |
| 37 | 3.42 | 24.4 | 0.824 | 0.1644 | 23.9 |
| 38 | 3.50 | 24.4 | 0.736 | 0.1720 | 23.4 |
| 39 | 3.59 | 24.3 | 0.401 | 0.3027 | 3.0 |
| 40 | 3.67 | 24.3 | 0.480 | 0.2678 | 8.8 |
| 41 | 3.76 | 24.3 | 0.327 | 0.3577 | 5.6 |
| 42 | 3.89 | 24.2 | 0.712 | 0.2323 | 15.8 |
| 43 | 3.97 | 24.2 | 0.870 | 0.2568 | 28.6 |
| 44 | 4.11 | 24.1 | 0.965 | 0.2458 | 29.1 |
| 45 | 4.21 | 24.1 | 1.053 | 0.2513 | 29.6 |
| 46 | 4.43 | 24.0 | 0.728 | 0.2218 | 22.0 |
| 47 | 4.53 | 23.9 | 0.751 | 0.2162 | 20.1 |
| 48 | 4.68 | 23.9 | 0.743 | 0.1816 | 14.1 |
| 49 | 4.78 | 23.8 | 0.686 | 0.1632 | 9.5 |
| 50 | 4.86 | 23.8 | 0.775 | 0.1822 | 11.1 |
| 51 | 4.96 | 23.7 | 0.755 | 0.1430 | 7.8 |
| 52 | 5.12 | 23.7 | 1.090 | 0.1374 | 20.7 |
| 53 | 5.22 | 23.6 | 1.257 | 0.1351 | 20.2 |
| 54 | 5.35 | 23.5 | 0.985 | 0.1347 | 14.6 |
| 55 | 5.48 | 23.5 | 0.987 | 0.1270 | 16.1 |
| 56 | 5.59 | 23.4 | 0.984 | 0.1402 | 14.2 |
| 57 | 5.71 | 23.3 | 0.939 | 0.1244 | 12.5 |
| 58 | 5.82 | 23.3 | 0.962 | 0.1345 | 11.9 |
| 59 | 5.96 | 23.2 | 0.997 | 0.1362 | 14.3 |
| 60 | 6.09 | 23.1 | 0.946 | 0.1539 | 11.4 |
| 61 | 6.23 | 23.0 | 0.842 | 0.1700 | 11.0 |
| 62 | 6.36 | 23.0 | 0.820 | 0.1756 | 7.2 |
| 63 | 6.54 | 22.8 | 0.828 | 0.1438 | 9.0 |
| 64 | 6.73 | 22.7 | 0.716 | 0.1467 | 8.1 |
| 65 | 6.97 | 22.6 | 0.558 | 0.1540 | 4.2 |
| 66 | 7.13 | 22.5 | 0.355 | 0.1415 | 1.8 |
| 67 | 7.23 | 22.4 | 0.299 | 0.1340 | 1.1 |
| 68 | 7.34 | 22.3 | 0.505 | 0.1685 | 2.8 |
| 69 | 7.55 | 22.2 | 0.505 | 0.1856 | 2.6 |
| 70 | 7.68 | 22.1 | 0.469 | 0.1699 | 2.3 |
| 71 | 7.80 | 22.0 | 0.676 | 0.1826 | 3.9 |
| 72 | 8.02 | 21.8 | 0.856 | 0.1847 | 5.3 |
| 73 | 9.85 | 20.4 | 0.663 | 0.4373 | 1.6 |
| 74 | 9.94 | 20.3 | 0.739 | 0.4151 | 2.1 |
| 75 | 10.15 | 20.2 | 0.566 | 0.4003 | 1.3 |
| 76 | 10.30 | 20.0 | 0.795 | 0.3696 | 2.4 |
| 77 | 10.43 | 19.9 | 0.629 | 0.4089 | 1.4 |
| 78 | 10.60 | 19.8 | 0.609 | 0.3640 | 1.7 |
| 79 | 10.78 | 19.6 | 0.771 | 0.3506 | 2.8 |
| 80 | 10.90 | 19.5 | 0.478 | 0.3236 | 1.4 |
| 81 | 11.02 | 19.4 | 0.605 | 0.3410 | 1.6 |
| 82 | 11.18 | 19.3 | 0.689 | 0.3266 | 2.6 |
| 83 | 11.29 | 19.2 | 0.647 | 0.3160 | 2.1 |
| 84 | 11.43 | 19.1 | 0.767 | 0.2990 | 2.9 |
| 85 | 11.58 | 18.9 | 0.772 | 0.3420 | 2.2 |
| 86 | 11.73 | 18.8 | 0.653 | 0.2986 | 2.4 |
| 87 | 11.90 | 18.7 | 0.936 | 0.3218 | 3.9 |
| 88 | 12.07 | 18.5 | 0.925 | 0.3388 | 4.0 |
| 89 | 12.30 | 18.3 | 0.601 | 0.3299 | 1.8 |
| 90 | 12.52 | 18.1 | 0.670 | 0.3041 | 2.5 |
| 91 | 12.78 | 17.9 | 0.753 | 0.3234 | 2.9 |
| 92 | 12.99 | 17.7 | 0.689 | 0.3753 | 1.8 |
| 93 | 13.17 | 17.5 | 0.600 | 0.4321 | 1.2 |
| 94 | 13.37 | 17.3 | 0.746 | 0.4761 | 1.7 |
| 95 | 13.61 | 17.1 | 0.952 | 0.4832 | 2.2 |
| 96 | 13.82 | 16.9 | 0.746 | 0.4632 | 1.4 |
| 97 | 14.03 | 16.7 | 0.654 | 0.4845 | 1.0 |
| 98 | 14.21 | 16.5 | 0.625 | 0.5106 | 1.0 |
| 99 | 14.43 | 16.3 | 0.427 | 0.5198 | 0.5 |
| 100 | 14.65 | 16.1 | 0.400 | 0.5493 | 0.3 |
| 101 | 14.89 | 15.9 | 0.373 | 0.5515 | 0.3 |
| 102 | 15.28 | 15.6 | 0.658 | 0.5595 | 0.8 |
| 103 | 15.56 | 15.3 | 0.479 | 0.5262 | 0.5 |
| 104 | 15.69 | 15.2 | 0.553 | 0.4526 | 0.7 |
| 105 | 15.94 | 14.9 | 0.300 | 0.4767 | 0.2 |
| 106 | 16.16 | 14.7 | 0.461 | 0.4799 | 0.4 |
| 107 | 16.39 | 14.5 | 0.446 | 0.5782 | 0.3 |
| 108 | 16.70 | 14.2 | 0.714 | 0.5665 | 0.9 |

The heat capacity comes to 2.37 MJ/(m³ K), and the last column to 0.717 W/(m K). The mean mode moves at 0.61 km/s and has a width of 0.26 THz, against a mean spacing between branches of 17.27/108 = 0.16 THz. Weighted by the particle conductivity, the median speed is 1.75 km/s, the median lifetime 1.7 ps and the median mean free path 2.9 nm.

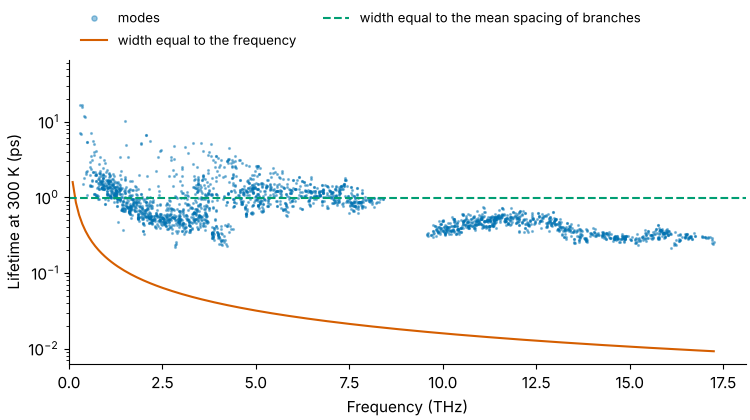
The lifetimes at 300 K of 2,500 modes of ordering F1-1, picked at random from the mesh's distinct wave vectors. Modes below the dashed line overlap their neighbours, as do some above it where branches crowd. Below the solid line a mode would hardly oscillate, and none of those drawn lies there.

### The conductivity

Conductivities are in W/(m K). x, y and z are the Cartesian axes in which the conventional cell's unit vectors are a = (1.000, 0.000, 0.001), b = (0.000, 1.000, 0.000), c = (−0.288, 0.000, 0.958).

| T (K) | xx | yy | zz | yz | xz | xy | Mean as particles | Mean between branches | Mean in total | Width ÷ frequency, capped at 100%, mean by heat capacity |
| --- | --- | --- | --- | --- | --- | --- | --- | --- | --- | --- |
| 50 | 3.309 | 4.156 | 0.152 | 0.000 | 0.067 | 0.000 | 2.410 | 0.129 | 2.539 | 1.5% |
| 100 | 2.465 | 4.082 | 0.128 | 0.000 | 0.031 | 0.000 | 1.949 | 0.276 | 2.225 | 2.6% |
| 150 | 1.972 | 3.200 | 0.148 | 0.000 | 0.022 | 0.000 | 1.398 | 0.375 | 1.773 | 3.6% |
| 200 | 1.714 | 2.630 | 0.173 | 0.000 | 0.018 | 0.000 | 1.066 | 0.440 | 1.506 | 4.5% |
| 300 | 1.438 | 2.000 | 0.217 | 0.000 | 0.015 | 0.000 | 0.717 | 0.501 | 1.218 | 6.4% |
| 400 | 1.275 | 1.657 | 0.248 | 0.000 | 0.014 | 0.000 | 0.540 | 0.520 | 1.060 | 8.4% |
| 500 | 1.160 | 1.439 | 0.270 | 0.000 | 0.014 | 0.000 | 0.432 | 0.524 | 0.956 | 10.4% |
| 600 | 1.073 | 1.285 | 0.286 | 0.000 | 0.014 | 0.000 | 0.361 | 0.521 | 0.881 | 12.4% |
| 750 | 0.974 | 1.123 | 0.303 | 0.000 | 0.014 | 0.000 | 0.289 | 0.511 | 0.800 | 15.4% |
| 900 | 0.899 | 1.010 | 0.315 | 0.000 | 0.014 | 0.000 | 0.241 | 0.501 | 0.741 | 18.4% |

At 300 K the principal values are 0.217, 1.44 and 2.00, and the terms between branches give 41% of the mean. From 300 to 600 K the mean goes as T to the power −0.47, where particles with a classical heat capacity would give −1. The value at 50 K hangs on few modes, and is the least sure.

With the heat capacity C, the mean conductivity gives the diffusivity κ/C, which sets how fast a change of temperature spreads, and the effusivity √(κC), which sets how much heat a surface takes up.

| T (K) | κ (W/(m K)) | C (MJ/(m³ K)) | Diffusivity (mm²/s) | Effusivity (W √s/(m² K)) |
| --- | --- | --- | --- | --- |
| 100 | 2.22 | 1.43 | 1.55 | 1790 |
| 300 | 1.22 | 2.37 | 0.514 | 1700 |
| 600 | 0.881 | 2.61 | 0.338 | 1520 |

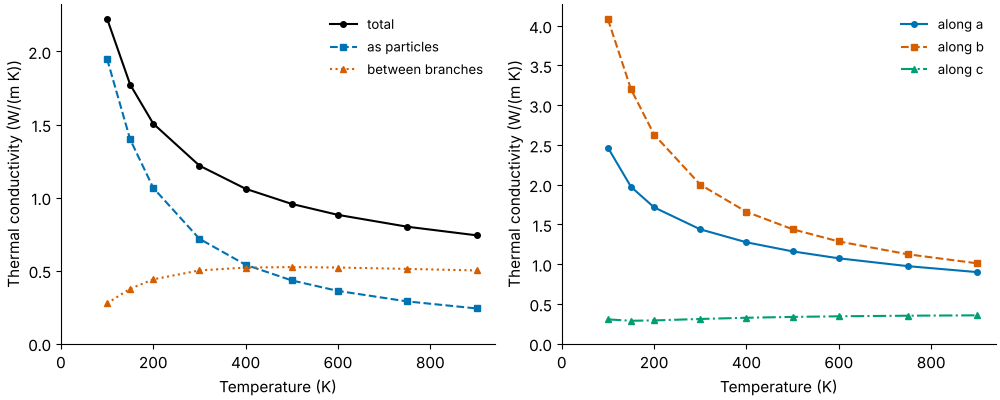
The lattice's thermal conductivity of ordering F1-1, from the first run (on a mesh, with Lorentzian lines), as the mean over directions with its two parts (left), and in total along the conventional cell's axes (right).

### Which phonons carry it

| Frequency (THz) | Particle conductivity at 300 K (mW/(m K)) |
| --- | --- |
| 0.00 to 0.86 | 36.3 |
| 0.86 to 1.73 | 56.4 |
| 1.73 to 2.59 | 44.2 |
| 2.59 to 3.45 | 118.9 |
| 3.45 to 4.32 | 98.7 |
| 4.32 to 5.18 | 141.2 |
| 5.18 to 6.04 | 94.5 |
| 6.04 to 6.90 | 44.9 |
| 6.90 to 7.77 | 15.2 |
| 7.77 to 8.63 | 7.9 |
| 8.63 to 9.49 | 0.0 |
| 9.49 to 10.36 | 6.6 |
| 10.36 to 11.22 | 13.5 |
| 11.22 to 12.08 | 16.2 |
| 12.08 to 12.95 | 8.3 |
| 12.95 to 13.81 | 6.7 |
| 13.81 to 14.67 | 3.7 |
| 14.67 to 15.53 | 1.6 |
| 15.53 to 16.40 | 1.6 |
| 16.40 to 17.26 | 0.9 |

| Mean free path up to (nm) | Share of the particle conductivity |
| --- | --- |
| 0.12 | 0.3% |
| 0.24 | 1.6% |
| 0.48 | 6.6% |
| 0.96 | 16.0% |
| 1.9 | 35.3% |
| 3.9 | 60.5% |
| 7.7 | 80.2% |
| 15 | 94.6% |
| 31 | 98.4% |

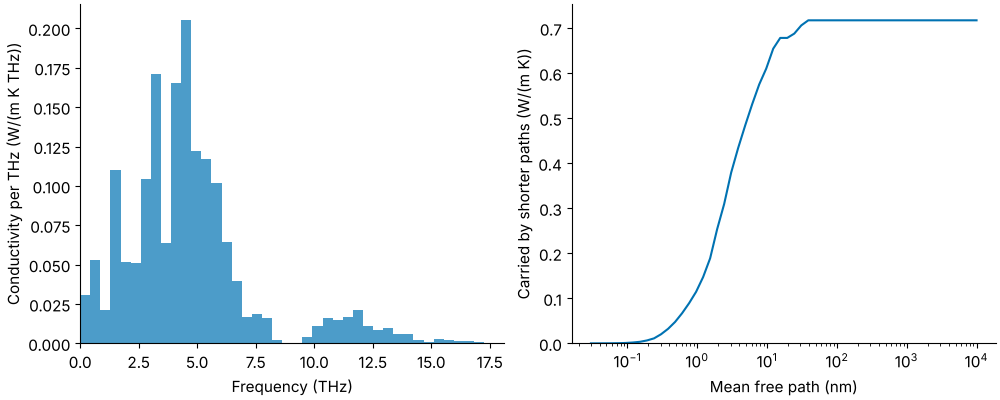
Which phonons of ordering F1-1 carry the particle part of the conductivity at 300 K, by frequency (left) and accumulated over mean free path (right). Half of it comes from under 4.3 THz, and half from paths shorter than 2.9 nm.

Walls a distance L apart add a rate of about v/L to each mode. This is the mean conductivity with them, taking the terms between branches as unchanged, beside that of an isotopically pure crystal.

| T (K) | Large crystal | L = 10 nm | L = 30 nm | L = 100 nm | L = 1,000 nm | No isotopes |
| --- | --- | --- | --- | --- | --- | --- |
| 100 | 2.22 | 1.10 | 1.52 | 1.89 | 2.18 | 2.23 |
| 300 | 1.22 | 1.03 | 1.13 | 1.19 | 1.21 | 1.22 |
| 600 | 0.881 | 0.824 | 0.857 | 0.873 | 0.880 | 0.881 |

### Convergence

At 300 K, as means over directions in W/(m K):

| Run | Wave vectors | Range of the constants (Å) | As particles | Between branches | Total |
| --- | --- | --- | --- | --- | --- |
| Main | 156 | 5.22 | 0.717 | 0.501 | 1.218 |
| Coarser mesh | 80 | 5.22 | 0.629 | 0.519 | 1.149 |
| Coarser mesh and shorter range | 80 | 4.27 | 0.616 | 0.519 | 1.135 |

The conductivity of ordering F1-1 by mesh, at 300 K in W/(m K):

| Run | Wave vectors | Of those, on the line through Γ along the cell's longest repeat | Along that repeat | Along a | Along b | Along c | Mean | Largest share of the particle part in one mode and its images |
| --- | --- | --- | --- | --- | --- | --- | --- | --- |
| Main | 156 | 2 | 0.217 | 1.44 | 2.00 | 0.310 | 1.22 | 2% |
| Second run | 234 | 3 | 0.249 | 1.44 | 1.99 | 0.342 | 1.22 | 1% |
| Third run | 528 | 3 | 0.245 | 1.43 | 1.97 | 0.333 | 1.21 | 1% |

The bar below also uses the test against r²SCAN+rVV10 that was made for the thermal expansion, in which the potential's harmonic forces were 0.99 times DFT's, and its anharmonic ones 1.00 times.

The runs' differences give an error bar on the mean at 300 K. Where the finer mesh gives more, what a mesh misses is taken to go as its spacing. The particle part goes as the harmonic constants to the power 3.5, over the square of the cubic ones, and the coherence roughly as the root of the harmonic ones. Scaling each set to match DFT's forces gives the last two rows.

| Source | Arithmetic | Change (W/(m K)) |
| --- | --- | --- |
| Mesh, carried on to an endless one | (1.218 − 1.149)/(∛(156/80) − 1) | 0.277 |
| Range of the constants | 1.135 − 1.149 | −0.014 |
| The potential against DFT, in the particle part | 0.717 × (1.00²/0.99^3.5 − 1) | 0.026 |
| The potential against DFT, in the coherence | 0.501 × (1/√0.99 − 1) | 0.003 |

The root of the sum of their squares is 0.279 W/(m K).

A finite mesh misses the longest sound waves, and relaxation times treat collisions that keep the crystal momentum as if they resisted the flow. Both tend to make the value too low, and leaving out four-phonon scattering and defects makes it too high.

## Ordering F1-37

The structure (36 atoms in the primitive cell) is at rest in the potential, and its harmonic constants come from a supercell of 2628 atoms.

### How anharmonic it is

Six supercells were drawn at each temperature from the harmonic phonons' own distribution of displacements, with zero-point motion and without modes under 0.3 THz. The measure is the rms of the force that the harmonic constants miss, over the rms of the whole force. The test's supercell is smaller than the phonons', and has harmonic constants of its own. Perturbation theory is taken here to be rough where that passes 0.4.

| T (K) | All atoms | Na | Ag | In | O | Hg |
| --- | --- | --- | --- | --- | --- | --- |
| 100 | 0.186 | 0.227 | 0.270 | 0.189 | 0.164 | 0.248 |
| 300 | 0.282 | 0.274 | 0.478 | 0.231 | 0.229 | 0.429 |
| 600 | 0.523 | 0.362 | 0.742 | 0.311 | 0.312 | 0.786 |

### Third-order force constants

Each atom of the primitive cell was moved by ±0.03 Å along each axis, together with each atom within 5.18 Å of it, in a supercell of 252 atoms. That took 51,624 supercells. From the force F on a third atom, Φ = −[F(+,+) − F(+,−) − F(−,+) + F(−,−)]/(4h²), where h is the step. The constants were kept for the 28,374 ordered sets of three atoms, the first in the primitive cell, that all lie within that range of one another. They should not depend on the order of the three, and averaging over the orders changed them by 0.59%. They should also sum to zero over any one atom, since moving the whole crystal costs nothing. The cut-off breaks that rule slightly, and restoring it changed them by 1.08%.

### Widths

A mode decays into two others, or merges with one, at a rate given by the golden rule, and its width is that rate over 2π. The sum runs over a mesh of 156 wave vectors, of which 56 are distinct, with tetrahedra for the conservation of energy. Natural isotopes add a width that doesn't depend on temperature. Widths here are full widths in THz, and a lifetime is τ = 1/(2π × width). These are the optical modes at Γ. The rule fails for a mode that is wider than its frequency, and overstates the isotopes' width in a flat branch. No separate long-range electric term is added to the phonons, so the splitting of longitudinal from transverse optical modes is missing at Γ and rough near it.

| Mode | THz | Width at 100 K | 300 K | 600 K | From isotopes | Lifetime at 300 K (ps) |
| --- | --- | --- | --- | --- | --- | --- |
| 4 | 0.40 | 0.0036 | 0.0116 | 0.0233 | 0.0000 | 13.8 |
| 5 | 0.65 | 0.0213 | 0.0678 | 0.1364 | 0.0000 | 2.35 |
| 6 | 0.70 | 0.0066 | 0.0227 | 0.0463 | 0.0000 | 7.00 |
| 7 | 0.83 | 0.0154 | 0.0509 | 0.1030 | 0.0000 | 3.12 |
| 8 | 1.00 | 0.0394 | 0.1262 | 0.2540 | 0.0001 | 1.26 |
| 9 | 1.02 | 0.0202 | 0.0653 | 0.1316 | 0.0001 | 2.44 |
| 10 | 1.08 | 0.0314 | 0.1014 | 0.2043 | 0.0001 | 1.57 |
| 11 | 1.10 | 0.0437 | 0.1407 | 0.2834 | 0.0001 | 1.13 |
| 12 | 1.22 | 0.0226 | 0.0729 | 0.1469 | 0.0002 | 2.18 |
| 13 | 1.27 | 0.0241 | 0.0774 | 0.1560 | 0.0001 | 2.05 |
| 14 | 1.30 | 0.0296 | 0.0976 | 0.1976 | 0.0001 | 1.63 |
| 15 | 1.36 | 0.0168 | 0.0607 | 0.1247 | 0.0001 | 2.62 |
| 16 | 1.46 | 0.0107 | 0.0421 | 0.0876 | 0.0000 | 3.78 |
| 17 | 1.53 | 0.0260 | 0.0841 | 0.1696 | 0.0002 | 1.89 |
| 18 | 1.53 | 0.0543 | 0.1778 | 0.3588 | 0.0001 | 0.895 |
| 19 | 1.55 | 0.0254 | 0.0816 | 0.1644 | 0.0001 | 1.95 |
| 20 | 1.61 | 0.0509 | 0.1613 | 0.3248 | 0.0002 | 0.986 |
| 21 | 1.78 | 0.0350 | 0.1093 | 0.2197 | 0.0002 | 1.45 |
| 22 | 1.86 | 0.0890 | 0.2801 | 0.5629 | 0.0002 | 0.568 |
| 23 | 1.95 | 0.0720 | 0.2263 | 0.4550 | 0.0001 | 0.703 |
| 24 | 2.02 | 0.0982 | 0.3107 | 0.6247 | 0.0004 | 0.512 |
| 25 | 2.12 | 0.0727 | 0.2244 | 0.4504 | 0.0002 | 0.709 |
| 26 | 2.17 | 0.0709 | 0.2191 | 0.4397 | 0.0002 | 0.726 |
| 27 | 2.32 | 0.0865 | 0.2650 | 0.5315 | 0.0003 | 0.600 |
| 28 | 2.39 | 0.0820 | 0.2598 | 0.5225 | 0.0005 | 0.611 |
| 29 | 2.43 | 0.0767 | 0.2339 | 0.4690 | 0.0003 | 0.680 |
| 30 | 2.64 | 0.1569 | 0.4812 | 0.9647 | 0.0007 | 0.330 |
| 31 | 2.72 | 0.1582 | 0.4801 | 0.9615 | 0.0004 | 0.331 |
| 32 | 2.73 | 0.0474 | 0.1494 | 0.3024 | 0.0001 | 1.06 |
| 33 | 2.86 | 0.0622 | 0.1944 | 0.3927 | 0.0002 | 0.818 |
| 34 | 3.01 | 0.0161 | 0.0625 | 0.1321 | 0.0001 | 2.54 |
| 35 | 3.04 | 0.1135 | 0.3357 | 0.6712 | 0.0004 | 0.474 |
| 36 | 3.11 | 0.0153 | 0.0668 | 0.1432 | 0.0001 | 2.38 |
| 37 | 3.19 | 0.0727 | 0.2199 | 0.4428 | 0.0004 | 0.722 |
| 38 | 3.28 | 0.0745 | 0.2252 | 0.4532 | 0.0004 | 0.705 |
| 39 | 3.36 | 0.1173 | 0.3428 | 0.6846 | 0.0004 | 0.464 |
| 40 | 3.46 | 0.0885 | 0.2615 | 0.5239 | 0.0010 | 0.606 |
| 41 | 3.53 | 0.0068 | 0.0348 | 0.0765 | 0.0000 | 4.57 |
| 42 | 3.54 | 0.1298 | 0.3796 | 0.7589 | 0.0010 | 0.418 |
| 43 | 3.56 | 0.0078 | 0.0440 | 0.0983 | 0.0000 | 3.62 |
| 44 | 3.69 | 0.0189 | 0.0698 | 0.1468 | 0.0001 | 2.28 |
| 45 | 3.69 | 0.1299 | 0.3749 | 0.7477 | 0.0010 | 0.423 |
| 46 | 3.77 | 0.0048 | 0.0324 | 0.0743 | 0.0000 | 4.91 |
| 47 | 3.94 | 0.2214 | 0.6330 | 1.2607 | 0.0016 | 0.251 |
| 48 | 4.12 | 0.0324 | 0.1422 | 0.3037 | 0.0000 | 1.12 |
| 49 | 4.21 | 0.1116 | 0.3331 | 0.6712 | 0.0014 | 0.476 |
| 50 | 4.23 | 0.2366 | 0.6700 | 1.3324 | 0.0016 | 0.237 |
| 51 | 4.40 | 0.0277 | 0.1323 | 0.2842 | 0.0000 | 1.20 |
| 52 | 4.48 | 0.0210 | 0.1138 | 0.2489 | 0.0000 | 1.40 |
| 53 | 4.70 | 0.0947 | 0.2842 | 0.5718 | 0.0009 | 0.558 |
| 54 | 4.75 | 0.0190 | 0.1330 | 0.3084 | 0.0000 | 1.20 |
| 55 | 4.77 | 0.0522 | 0.2024 | 0.4232 | 0.0000 | 0.786 |
| 56 | 4.82 | 0.0198 | 0.1216 | 0.2762 | 0.0000 | 1.31 |
| 57 | 4.94 | 0.0241 | 0.1258 | 0.2739 | 0.0000 | 1.27 |
| 58 | 5.11 | 0.0188 | 0.1073 | 0.2361 | 0.0000 | 1.48 |
| 59 | 5.49 | 0.0508 | 0.1796 | 0.3700 | 0.0001 | 0.886 |
| 60 | 5.65 | 0.0658 | 0.2306 | 0.4746 | 0.0002 | 0.690 |
| 61 | 5.89 | 0.0396 | 0.1486 | 0.3091 | 0.0001 | 1.07 |
| 62 | 6.21 | 0.0600 | 0.2130 | 0.4397 | 0.0000 | 0.747 |
| 63 | 6.44 | 0.0225 | 0.0881 | 0.1842 | 0.0001 | 1.81 |
| 64 | 6.56 | 0.0513 | 0.1700 | 0.3472 | 0.0000 | 0.936 |
| 65 | 6.76 | 0.0315 | 0.1214 | 0.2534 | 0.0000 | 1.31 |
| 66 | 6.99 | 0.0322 | 0.1241 | 0.2592 | 0.0000 | 1.28 |
| 67 | 7.24 | 0.0557 | 0.1865 | 0.3835 | 0.0000 | 0.853 |
| 68 | 7.40 | 0.0523 | 0.1771 | 0.3662 | 0.0000 | 0.898 |
| 69 | 7.65 | 0.0589 | 0.2039 | 0.4236 | 0.0001 | 0.780 |
| 70 | 7.84 | 0.0510 | 0.1776 | 0.3688 | 0.0001 | 0.896 |
| 71 | 7.93 | 0.0459 | 0.1620 | 0.3381 | 0.0001 | 0.982 |
| 72 | 8.35 | 0.0525 | 0.1569 | 0.3186 | 0.0000 | 1.01 |
| 73 | 9.60 | 0.1433 | 0.5483 | 1.1469 | 0.0011 | 0.290 |
| 74 | 9.79 | 0.0993 | 0.3367 | 0.6935 | 0.0040 | 0.467 |
| 75 | 9.88 | 0.1030 | 0.3565 | 0.7376 | 0.0020 | 0.444 |
| 76 | 9.97 | 0.1350 | 0.4152 | 0.8454 | 0.0017 | 0.382 |
| 77 | 10.04 | 0.1131 | 0.3701 | 0.7601 | 0.0013 | 0.429 |
| 78 | 10.22 | 0.0791 | 0.2565 | 0.5265 | 0.0011 | 0.618 |
| 79 | 10.23 | 0.1053 | 0.3170 | 0.6438 | 0.0017 | 0.499 |
| 80 | 10.24 | 0.1352 | 0.4536 | 0.9343 | 0.0015 | 0.350 |
| 81 | 10.45 | 0.0913 | 0.3531 | 0.7412 | 0.0011 | 0.449 |
| 82 | 10.52 | 0.0880 | 0.2831 | 0.5807 | 0.0011 | 0.560 |
| 83 | 10.75 | 0.0885 | 0.2692 | 0.5489 | 0.0010 | 0.589 |
| 84 | 11.02 | 0.1060 | 0.2970 | 0.5979 | 0.0015 | 0.533 |
| 85 | 11.06 | 0.0988 | 0.3579 | 0.7469 | 0.0011 | 0.443 |
| 86 | 11.13 | 0.0832 | 0.3351 | 0.7078 | 0.0009 | 0.474 |
| 87 | 11.37 | 0.1145 | 0.3495 | 0.7122 | 0.0019 | 0.453 |
| 88 | 11.49 | 0.0832 | 0.2693 | 0.5525 | 0.0007 | 0.590 |
| 89 | 12.21 | 0.0972 | 0.2621 | 0.5222 | 0.0008 | 0.606 |
| 90 | 12.22 | 0.1053 | 0.2739 | 0.5418 | 0.0022 | 0.576 |
| 91 | 12.38 | 0.1087 | 0.3078 | 0.6176 | 0.0011 | 0.515 |
| 92 | 12.63 | 0.1811 | 0.4181 | 0.8118 | 0.0013 | 0.380 |
| 93 | 12.81 | 0.1973 | 0.4548 | 0.8835 | 0.0021 | 0.348 |
| 94 | 12.85 | 0.1195 | 0.3263 | 0.6510 | 0.0013 | 0.486 |
| 95 | 13.11 | 0.1437 | 0.3817 | 0.7584 | 0.0014 | 0.415 |
| 96 | 13.32 | 0.1393 | 0.3681 | 0.7294 | 0.0011 | 0.431 |
| 97 | 13.56 | 0.1911 | 0.4354 | 0.8418 | 0.0016 | 0.364 |
| 98 | 13.79 | 0.1832 | 0.3948 | 0.7547 | 0.0015 | 0.402 |
| 99 | 14.03 | 0.2132 | 0.4485 | 0.8536 | 0.0025 | 0.353 |
| 100 | 14.30 | 0.1992 | 0.4087 | 0.7740 | 0.0008 | 0.389 |
| 101 | 14.77 | 0.2574 | 0.5168 | 0.9748 | 0.0002 | 0.308 |
| 102 | 15.55 | 0.3077 | 0.6001 | 1.1234 | 0.0072 | 0.262 |
| 103 | 15.79 | 0.2778 | 0.5366 | 1.0022 | 0.0019 | 0.296 |
| 104 | 15.87 | 0.2234 | 0.4349 | 0.8132 | 0.0033 | 0.363 |
| 105 | 16.16 | 0.2593 | 0.4918 | 0.9147 | 0.0004 | 0.323 |
| 106 | 16.37 | 0.2965 | 0.5691 | 1.0602 | 0.0067 | 0.276 |
| 107 | 16.61 | 0.2842 | 0.5483 | 1.0218 | 0.0037 | 0.288 |
| 108 | 17.24 | 0.2931 | 0.5631 | 1.0475 | 0.0060 | 0.280 |

Over the whole mesh at 300 K, with the branches numbered by frequency and the means weighted by heat capacity:

| Branch | Mean THz | Heat capacity (kJ/(m³ K)) | Mean speed (km/s) | Mean width (THz) | Particle conductivity (mW/(m K)) |
| --- | --- | --- | --- | --- | --- |
| 1 | 0.60 | 24.9 | 0.439 | 0.1003 | 11.5 |
| 2 | 0.72 | 24.9 | 0.352 | 0.0897 | 14.5 |
| 3 | 0.82 | 24.9 | 0.338 | 0.0988 | 8.0 |
| 4 | 0.91 | 25.0 | 0.325 | 0.1052 | 2.1 |
| 5 | 1.01 | 25.0 | 0.388 | 0.1192 | 14.7 |
| 6 | 1.09 | 25.0 | 0.272 | 0.1209 | 1.4 |
| 7 | 1.17 | 25.0 | 0.267 | 0.1249 | 1.3 |
| 8 | 1.23 | 25.0 | 0.300 | 0.1411 | 2.3 |
| 9 | 1.31 | 25.0 | 0.274 | 0.1427 | 1.1 |
| 10 | 1.37 | 25.0 | 0.279 | 0.1434 | 1.6 |
| 11 | 1.44 | 25.0 | 0.304 | 0.1519 | 1.7 |
| 12 | 1.51 | 25.0 | 0.345 | 0.1573 | 2.8 |
| 13 | 1.57 | 25.0 | 0.291 | 0.1638 | 1.8 |
| 14 | 1.64 | 24.9 | 0.388 | 0.1714 | 27.4 |
| 15 | 1.72 | 24.9 | 0.370 | 0.1960 | 4.9 |
| 16 | 1.79 | 24.9 | 0.374 | 0.2152 | 2.6 |
| 17 | 1.87 | 24.9 | 0.372 | 0.2723 | 15.5 |
| 18 | 1.94 | 24.9 | 0.425 | 0.2546 | 2.7 |
| 19 | 2.03 | 24.9 | 0.521 | 0.2422 | 4.4 |
| 20 | 2.14 | 24.8 | 0.478 | 0.2423 | 4.2 |
| 21 | 2.24 | 24.8 | 0.465 | 0.2674 | 6.2 |
| 22 | 2.33 | 24.8 | 0.544 | 0.2818 | 9.3 |
| 23 | 2.42 | 24.8 | 0.539 | 0.2795 | 4.5 |
| 24 | 2.49 | 24.8 | 0.569 | 0.2655 | 8.1 |
| 25 | 2.56 | 24.7 | 0.580 | 0.2883 | 6.4 |
| 26 | 2.65 | 24.7 | 0.573 | 0.2755 | 5.8 |
| 27 | 2.76 | 24.7 | 0.637 | 0.2812 | 10.1 |
| 28 | 2.83 | 24.7 | 0.553 | 0.2659 | 3.4 |
| 29 | 2.89 | 24.6 | 0.594 | 0.2724 | 5.4 |
| 30 | 2.97 | 24.6 | 0.594 | 0.2678 | 4.0 |
| 31 | 3.04 | 24.6 | 0.542 | 0.2403 | 7.0 |
| 32 | 3.11 | 24.6 | 0.627 | 0.2116 | 9.6 |
| 33 | 3.17 | 24.6 | 0.490 | 0.2552 | 4.7 |
| 34 | 3.24 | 24.5 | 0.638 | 0.2323 | 10.5 |
| 35 | 3.31 | 24.5 | 0.400 | 0.2786 | 2.3 |
| 36 | 3.37 | 24.5 | 0.742 | 0.1947 | 19.5 |
| 37 | 3.44 | 24.5 | 0.657 | 0.2644 | 12.8 |
| 38 | 3.51 | 24.4 | 0.596 | 0.2361 | 9.5 |
| 39 | 3.57 | 24.4 | 0.463 | 0.3325 | 6.7 |
| 40 | 3.66 | 24.4 | 0.462 | 0.2283 | 7.1 |
| 41 | 3.78 | 24.3 | 0.393 | 0.3731 | 10.7 |
| 42 | 3.88 | 24.3 | 0.688 | 0.2198 | 15.2 |
| 43 | 3.99 | 24.2 | 0.829 | 0.3203 | 27.2 |
| 44 | 4.10 | 24.2 | 1.003 | 0.1985 | 34.5 |
| 45 | 4.20 | 24.2 | 0.865 | 0.3099 | 20.7 |
| 46 | 4.38 | 24.1 | 0.766 | 0.2010 | 15.8 |
| 47 | 4.49 | 24.0 | 0.711 | 0.2205 | 19.2 |
| 48 | 4.64 | 24.0 | 0.559 | 0.1861 | 7.4 |
| 49 | 4.71 | 23.9 | 0.671 | 0.1743 | 9.1 |
| 50 | 4.79 | 23.9 | 0.893 | 0.1656 | 16.7 |
| 51 | 4.93 | 23.8 | 0.861 | 0.1347 | 14.7 |
| 52 | 5.09 | 23.7 | 1.110 | 0.1210 | 25.3 |
| 53 | 5.20 | 23.7 | 1.209 | 0.1287 | 23.9 |
| 54 | 5.33 | 23.6 | 1.059 | 0.1194 | 15.6 |
| 55 | 5.46 | 23.5 | 0.963 | 0.1189 | 17.5 |
| 56 | 5.57 | 23.5 | 1.040 | 0.1219 | 18.9 |
| 57 | 5.70 | 23.4 | 0.892 | 0.1242 | 11.6 |
| 58 | 5.81 | 23.3 | 1.007 | 0.1297 | 12.4 |
| 59 | 5.94 | 23.3 | 1.017 | 0.1381 | 14.6 |
| 60 | 6.07 | 23.2 | 0.939 | 0.1498 | 11.3 |
| 61 | 6.21 | 23.1 | 0.941 | 0.1562 | 13.1 |
| 62 | 6.35 | 23.0 | 0.823 | 0.1689 | 7.7 |
| 63 | 6.53 | 22.9 | 0.859 | 0.1385 | 10.1 |
| 64 | 6.72 | 22.8 | 0.719 | 0.1385 | 9.3 |
| 65 | 6.95 | 22.6 | 0.554 | 0.1353 | 4.4 |
| 66 | 7.11 | 22.5 | 0.433 | 0.1261 | 3.0 |
| 67 | 7.22 | 22.5 | 0.296 | 0.1335 | 1.1 |
| 68 | 7.34 | 22.4 | 0.506 | 0.1613 | 2.8 |
| 69 | 7.54 | 22.3 | 0.513 | 0.1830 | 3.0 |
| 70 | 7.67 | 22.2 | 0.474 | 0.1632 | 2.4 |
| 71 | 7.80 | 22.1 | 0.661 | 0.1785 | 3.8 |
| 72 | 8.00 | 21.9 | 0.868 | 0.1825 | 5.5 |
| 73 | 9.80 | 20.5 | 0.626 | 0.4337 | 1.4 |
| 74 | 9.90 | 20.4 | 0.725 | 0.4219 | 2.0 |
| 75 | 10.11 | 20.3 | 0.579 | 0.3991 | 1.4 |
| 76 | 10.25 | 20.1 | 0.831 | 0.3621 | 2.8 |
| 77 | 10.40 | 20.0 | 0.655 | 0.3949 | 1.5 |
| 78 | 10.56 | 19.9 | 0.595 | 0.3462 | 1.6 |
| 79 | 10.75 | 19.7 | 0.686 | 0.3401 | 2.4 |
| 80 | 10.87 | 19.6 | 0.370 | 0.3329 | 0.7 |
| 81 | 10.99 | 19.5 | 0.647 | 0.3459 | 2.0 |
| 82 | 11.16 | 19.4 | 0.711 | 0.3183 | 2.8 |
| 83 | 11.28 | 19.3 | 0.642 | 0.3164 | 1.9 |
| 84 | 11.41 | 19.1 | 0.825 | 0.3057 | 3.2 |
| 85 | 11.54 | 19.0 | 0.815 | 0.3229 | 3.2 |
| 86 | 11.70 | 18.9 | 0.568 | 0.2970 | 1.8 |
| 87 | 11.87 | 18.7 | 0.985 | 0.3206 | 4.4 |
| 88 | 12.04 | 18.6 | 0.930 | 0.3347 | 3.5 |
| 89 | 12.29 | 18.4 | 0.523 | 0.3289 | 1.3 |
| 90 | 12.52 | 18.1 | 0.690 | 0.3026 | 2.5 |
| 91 | 12.78 | 17.9 | 0.803 | 0.3282 | 3.3 |
| 92 | 12.98 | 17.7 | 0.692 | 0.3820 | 1.9 |
| 93 | 13.17 | 17.6 | 0.551 | 0.4299 | 1.0 |
| 94 | 13.38 | 17.4 | 0.824 | 0.4788 | 2.1 |
| 95 | 13.59 | 17.2 | 0.973 | 0.4779 | 2.4 |
| 96 | 13.80 | 17.0 | 0.801 | 0.4643 | 1.7 |
| 97 | 14.02 | 16.8 | 0.658 | 0.4840 | 1.1 |
| 98 | 14.19 | 16.6 | 0.639 | 0.5183 | 1.1 |
| 99 | 14.41 | 16.4 | 0.480 | 0.5129 | 0.6 |
| 100 | 14.64 | 16.2 | 0.379 | 0.5460 | 0.3 |
| 101 | 14.87 | 16.0 | 0.418 | 0.5585 | 0.4 |
| 102 | 15.27 | 15.6 | 0.615 | 0.5799 | 0.7 |
| 103 | 15.56 | 15.3 | 0.463 | 0.4909 | 0.5 |
| 104 | 15.66 | 15.2 | 0.573 | 0.4563 | 0.7 |
| 105 | 15.92 | 15.0 | 0.305 | 0.4795 | 0.2 |
| 106 | 16.14 | 14.8 | 0.418 | 0.5017 | 0.3 |
| 107 | 16.37 | 14.6 | 0.477 | 0.5711 | 0.4 |
| 108 | 16.69 | 14.3 | 0.723 | 0.5646 | 0.9 |

The heat capacity comes to 2.38 MJ/(m³ K), and the last column to 0.748 W/(m K). The mean mode moves at 0.61 km/s and has a width of 0.25 THz, against a mean spacing between branches of 17.28/108 = 0.16 THz. Weighted by the particle conductivity, the median speed is 1.75 km/s, the median lifetime 1.6 ps and the median mean free path 3.0 nm.

### The conductivity

Conductivities are in W/(m K). x, y and z are the Cartesian axes in which the conventional cell's unit vectors are a = (−1.000, 0.000, 0.000), b = (0.000, 1.000, 0.000), c = (0.298, 0.000, −0.954).

| T (K) | xx | yy | zz | yz | xz | xy | Mean as particles | Mean between branches | Mean in total | Width ÷ frequency, capped at 100%, mean by heat capacity |
| --- | --- | --- | --- | --- | --- | --- | --- | --- | --- | --- |
| 50 | 3.575 | 4.292 | 0.163 | 0.000 | 0.085 | 0.000 | 2.546 | 0.131 | 2.677 | 1.4% |
| 100 | 2.567 | 4.220 | 0.126 | 0.000 | 0.035 | 0.000 | 2.019 | 0.285 | 2.304 | 2.5% |
| 150 | 2.051 | 3.313 | 0.142 | 0.000 | 0.022 | 0.000 | 1.451 | 0.384 | 1.835 | 3.4% |
| 200 | 1.779 | 2.721 | 0.166 | 0.000 | 0.017 | 0.000 | 1.109 | 0.446 | 1.555 | 4.3% |
| 300 | 1.485 | 2.064 | 0.206 | 0.000 | 0.013 | 0.000 | 0.748 | 0.504 | 1.252 | 6.2% |
| 400 | 1.313 | 1.707 | 0.236 | 0.000 | 0.012 | 0.000 | 0.563 | 0.522 | 1.085 | 8.1% |
| 500 | 1.192 | 1.479 | 0.258 | 0.000 | 0.012 | 0.000 | 0.451 | 0.525 | 0.976 | 10.0% |
| 600 | 1.101 | 1.319 | 0.274 | 0.000 | 0.012 | 0.000 | 0.376 | 0.522 | 0.898 | 12.0% |
| 750 | 0.997 | 1.152 | 0.293 | 0.000 | 0.012 | 0.000 | 0.301 | 0.512 | 0.814 | 14.9% |
| 900 | 0.919 | 1.034 | 0.305 | 0.000 | 0.013 | 0.000 | 0.251 | 0.502 | 0.753 | 17.8% |

At 300 K the principal values are 0.206, 1.49 and 2.06, and the terms between branches give 40% of the mean. From 300 to 600 K the mean goes as T to the power −0.48, where particles with a classical heat capacity would give −1. The value at 50 K hangs on few modes, and is the least sure.

With the heat capacity C, the mean conductivity gives the diffusivity κ/C, which sets how fast a change of temperature spreads, and the effusivity √(κC), which sets how much heat a surface takes up.

| T (K) | κ (W/(m K)) | C (MJ/(m³ K)) | Diffusivity (mm²/s) | Effusivity (W √s/(m² K)) |
| --- | --- | --- | --- | --- |
| 100 | 2.30 | 1.44 | 1.60 | 1820 |
| 300 | 1.25 | 2.38 | 0.526 | 1730 |
| 600 | 0.898 | 2.61 | 0.344 | 1530 |

### Which phonons carry it

| Frequency (THz) | Particle conductivity at 300 K (mW/(m K)) |
| --- | --- |
| 0.00 to 0.86 | 48.0 |
| 0.86 to 1.73 | 66.5 |
| 1.73 to 2.59 | 51.6 |
| 2.59 to 3.45 | 101.0 |
| 3.45 to 4.32 | 101.8 |
| 4.32 to 5.18 | 140.7 |
| 5.18 to 6.04 | 103.7 |
| 6.04 to 6.91 | 49.5 |
| 6.91 to 7.77 | 17.4 |
| 7.77 to 8.63 | 7.6 |
| 8.63 to 9.50 | 0.0 |
| 9.50 to 10.36 | 7.4 |
| 10.36 to 11.22 | 13.6 |
| 11.22 to 12.09 | 15.2 |
| 12.09 to 12.95 | 8.7 |
| 12.95 to 13.81 | 7.4 |
| 13.81 to 14.68 | 3.7 |
| 14.68 to 15.54 | 1.8 |
| 15.54 to 16.40 | 1.4 |
| 16.40 to 17.27 | 1.0 |

| Mean free path up to (nm) | Share of the particle conductivity |
| --- | --- |
| 0.12 | 0.3% |
| 0.24 | 1.6% |
| 0.48 | 6.3% |
| 0.96 | 15.4% |
| 1.9 | 32.9% |
| 3.9 | 59.3% |
| 7.7 | 79.9% |
| 15 | 91.6% |
| 31 | 97.9% |

Walls a distance L apart add a rate of about v/L to each mode. This is the mean conductivity with them, taking the terms between branches as unchanged, beside that of an isotopically pure crystal.

| T (K) | Large crystal | L = 10 nm | L = 30 nm | L = 100 nm | L = 1,000 nm | No isotopes |
| --- | --- | --- | --- | --- | --- | --- |
| 100 | 2.30 | 1.13 | 1.57 | 1.95 | 2.25 | 2.31 |
| 300 | 1.25 | 1.04 | 1.15 | 1.22 | 1.25 | 1.25 |
| 600 | 0.898 | 0.835 | 0.871 | 0.889 | 0.897 | 0.898 |

### Convergence

At 300 K, as means over directions in W/(m K):

| Run | Wave vectors | Range of the constants (Å) | As particles | Between branches | Total |
| --- | --- | --- | --- | --- | --- |
| Main | 156 | 5.18 | 0.748 | 0.504 | 1.252 |
| Coarser mesh | 80 | 5.18 | 0.682 | 0.516 | 1.197 |
| Coarser mesh and shorter range | 80 | 4.25 | 0.664 | 0.516 | 1.180 |

The conductivity of ordering F1-37 by mesh, at 300 K in W/(m K):

| Run | Wave vectors | Of those, on the line through Γ along the cell's longest repeat | Along that repeat | Along a | Along b | Along c | Mean | Largest share of the particle part in one mode and its images |
| --- | --- | --- | --- | --- | --- | --- | --- | --- |
| Main | 156 | 2 | 0.206 | 1.49 | 2.06 | 0.313 | 1.25 | 2% |
| Second run | 234 | 3 | 0.239 | 1.48 | 2.05 | 0.346 | 1.25 | 2% |
| Third run | 528 | 3 | 0.243 | 1.48 | 2.08 | 0.345 | 1.27 | 1% |

The bar below also uses the test against r²SCAN+rVV10 that was made for the thermal expansion, in which the potential's harmonic forces were 1.00 times DFT's, and its anharmonic ones 0.98 times.

The runs' differences give an error bar on the mean at 300 K. Where the finer mesh gives more, what a mesh misses is taken to go as its spacing. The particle part goes as the harmonic constants to the power 3.5, over the square of the cubic ones, and the coherence roughly as the root of the harmonic ones. Scaling each set to match DFT's forces gives the last two rows.

| Source | Arithmetic | Change (W/(m K)) |
| --- | --- | --- |
| Mesh, carried on to an endless one | (1.252 − 1.197)/(∛(156/80) − 1) | 0.221 |
| Range of the constants | 1.180 − 1.197 | −0.017 |
| The potential against DFT, in the particle part | 0.748 × (0.98²/1.00^3.5 − 1) | −0.030 |
| The potential against DFT, in the coherence | 0.504 × (1/√1.00 − 1) | 0.000 |

The root of the sum of their squares is 0.224 W/(m K).

A finite mesh misses the longest sound waves, and relaxation times treat collisions that keep the crystal momentum as if they resisted the flow. Both tend to make the value too low, and leaving out four-phonon scattering and defects makes it too high.

## The polymorph's values

| T (K) | Mean over directions (W/(m K)) | Share from coherence between branches | Spread among orderings |
| --- | --- | --- | --- |
| 100 | 2.25 | 12% | 0.036 |
| 200 | 1.52 | 29% | 0.022 |
| 300 | 1.23 | 41% | 0.015 |
| 600 | 0.886 | 59% | 0.0076 |
| 900 | 0.745 | 67% | 0.0053 |

At 300 K the mean is 1.2 ± 0.3 W/(m K). That bar is the mean's alone, and covers the mesh and the range of the third-order constants, and the potential's difference from DFT. It doesn't cover the harmonic supercell's size, four-phonon scattering, the shift of frequencies with temperature or defects, which may matter more.

At 300 K ordering F1-1 conducts 1.44, 2.00 and 0.310 W/(m K) along its conventional axes a, b and c. Half of its particle part comes from mean free paths under 2.9 nm, and grains of 30 nm would bring the average over the orderings down to 1.13 W/(m K).

The error bar is the weighted mean of the orderings' own, which are 0.279 for ordering F1-1 and 0.224 for ordering F1-37. The main mesh of ordering F1-1 misses the sound waves that run straight along the cell's longest repeat. It gives 0.217 W/(m K) that way at 300 K, against 0.249 on 234 wave vectors and 0.245 on 528 wave vectors, which include them, and the mean goes from 1.22 to 1.22 and 1.21. A mesh that is fine along that line and coarse across it can overstate those waves instead. The bar doesn't cover this, and the anisotropy and the course with temperature in that direction are no surer than these differences. This is the lattice's part alone. If it is a metal, as in the DFT that relaxed it, the electrons carry heat too and scatter the phonons, and both are left out. The main mesh of ordering F1-37 misses the sound waves that run straight along the cell's longest repeat. It gives 0.206 W/(m K) that way at 300 K, against 0.239 on 234 wave vectors and 0.243 on 528 wave vectors, which include them, and the mean goes from 1.25 to 1.25 and 1.27. A mesh that is fine along that line and coarse across it can overstate those waves instead. The bar doesn't cover this, and the anisotropy and the course with temperature in that direction are no surer than these differences. In ordering F1-1 43% of the rms force at 600 K isn't harmonic, so its values at that temperature and above are rough. For Hg in ordering F1-1 51% of the rms force isn't harmonic at 300 K, so that element's motion is rough from there. In ordering F1-37 52% of the rms force at 600 K isn't harmonic, so its values at that temperature and above are rough. For Ag in ordering F1-37 48% of the rms force isn't harmonic at 300 K, so that element's motion is rough from there. No separate long-range electric term is added to the phonons, so the splitting of longitudinal from transverse optical modes is missing at Γ and rough near it. The values are for a perfect crystal, and assume that the phase survives at each temperature.

## Warnings and later runs

These are from the report's output for this calculation, and apply here too.

The mesh misses the longest sound waves, which its part of the bar doesn't cover.

Further known sources of error: the mesh of k-points or wave vectors.
